# The orderings of V2Fe5Te2S8 on framework F3

The nominal charges in V2Fe5Te2S8 are V +5, Fe +2, Te -2 and S -2. This lists ways in which its elements can be arranged on one framework, each relaxed, atoms and cell together. These energies come from a learned interatomic potential, not from DFT, and are for static structures at zero pressure.

Framework F3 was taken from state S61. In its cell of 34 atoms, S and Te share sites and V and Fe share sites, which gives 4849845 arrangements. With the shared sites taken as alike it has space group P1, and 1 symmetry operations map the cell on itself. 1094 distinct ones were relaxed. A lattice cluster expansion proposed most of them, by importance sampling, but every energy is the potential's own. In 2 the atoms left the framework as they relaxed.

The mean cell, in Å and degrees: a 5.740, b 6.799, c 14.886, α 83.4, β 90.7, γ 89.5
Every site is shared.
The shared sites:
1 0.330 0.932 0.352
2 0.333 0.132 0.567
3 0.307 0.025 0.958
4 0.312 0.201 0.154
5 0.827 0.104 0.570
6 0.321 0.820 0.777
7 0.822 0.419 0.350
8 0.081 0.192 0.288
9 0.058 0.993 0.085
10 0.545 0.254 0.023
11 0.575 0.851 0.642
12 0.088 0.890 0.494
13 0.578 0.149 0.430
14 0.093 0.085 0.701
15 0.563 0.955 0.220
16 0.562 0.053 0.836
17 0.087 0.789 0.896
18 0.325 0.413 0.363
19 0.332 0.610 0.567
20 0.312 0.520 0.955
21 0.314 0.743 0.154
22 0.832 0.634 0.572
23 0.322 0.317 0.770
24 0.816 0.723 0.154
25 0.072 0.697 0.290
26 0.084 0.494 0.089
27 0.550 0.755 0.022
28 0.585 0.351 0.639
29 0.061 0.388 0.497
30 0.573 0.658 0.428
31 0.100 0.591 0.702
32 0.559 0.454 0.219
33 0.559 0.550 0.833
34 0.079 0.291 0.893

Each line gives the elements on the shared sites in that order, the space group before relaxing if it isn't P1, the number of arrangements that symmetry makes the same as this one, the relaxed volume in Å³/atom, and the energy in meV per atom above the lowest state of V2Fe5Te2S8 that the search found. These are the 100 lowest of the 1094, in no order.

Fe V Fe V Fe Fe Fe S S S S S S S S Te Te Fe Fe Fe V Fe Fe V S S S S S S S S Te Te, ×1, 16.86, +16.7
V Fe Fe V Fe V Fe S S S S S S S S Te Te Fe Fe Fe V Fe Fe Fe S S S S S S S S Te Te, ×1, 16.94, +20.8
Fe Fe Fe V Fe Fe Fe S S S S S S S S Te Te V Fe Fe V Fe Fe V S S S S S S S S Te Te, ×1, 16.88, +22.0
V Fe Fe Fe V Fe Fe S S Te S S S S S Te S Fe V Fe V Fe Fe Fe S S S S S S S S Te Te, ×1, 16.61, +24.0
Fe Fe Fe V Fe Fe V S S S S S S S S Te Te Fe V Fe Fe Fe Fe V S S S S S S S S Te Te, ×1, 16.84, +25.7
V Fe Fe Fe Fe Fe Fe S S S S S S S S Te Te Fe V Fe V Fe Fe V S S S S S S S S Te Te, ×1, 16.87, +26.1
V Fe Fe V Fe Fe Fe S S S S S S S S Te Te Fe Fe Fe V V Fe Fe S S S S S S S S Te Te, ×1, 16.78, +19.3
V V Fe V Fe Fe Fe S S S S S S S S Te Te Fe Fe Fe Fe Fe Fe V S S S S S S S S Te Te, ×1, 16.82, +23.5
V V Fe Fe Fe Fe Fe S S Te S S S S S Te S Fe V Fe V Fe Fe Fe S S S S S S S S Te Te, ×1, 16.64, +17.1
V Fe Fe V Fe Fe Fe S S Te S S S S S S Te Fe V Fe V Fe Fe Fe S S S S S S S S Te Te, ×1, 16.71, +26.9
V Fe Fe V Fe Fe Fe S S S S S S Te S Te S Fe V Fe V Fe Fe Fe S S S S S S S S Te Te, ×1, 16.69, +24.5
Fe V Fe V Fe Fe Fe S S Te S S S S S Te S V Fe Fe V Fe Fe Fe S S S S S S S S Te Te, ×1, 16.71, +23.7
Fe V Fe V Fe Fe Fe S S S S S S S S Te Te Fe V Fe V Fe Fe Fe S S Te S S S S S S Te, ×1, 16.86, +26.4
V Fe Fe V Fe Fe Fe S S Te S S S S S Te S V Fe Fe V Fe Fe Fe S S S S S S S S Te Te, ×1, 16.69, +26.1
Fe Fe V V Fe Fe Fe S S S S S S S S Te Te Fe V Fe V Fe Fe Fe S S S S S S S S Te Te, ×1, 17.00, +25.6
Fe V Fe V Fe Fe Fe S S Te S S S S S S Te Fe V Fe V Fe Fe Fe S S S S S S S S Te Te, ×1, 16.73, +19.0
Fe V Fe V Fe Fe Fe S S S S S S S S Te Te Fe Fe Fe V V Fe Fe S S S S S S S S Te Te, ×1, 16.77, +16.7
V V Fe V Fe Fe Fe S S Te S S S S S Te S Fe Fe Fe V Fe Fe Fe S S S S S S S S Te Te, ×1, 16.65, +24.6
V V Fe Fe Fe V Fe S S Te S S S S S S S V Fe Fe Fe Fe Fe Fe S Te S S S S S S Te Te, ×1, 16.43, +27.1
V Fe Fe Fe Fe V Fe S S Te S S S S S Te Te Fe V Fe V Fe Fe Fe S S S S S S S S S Te, ×1, 16.62, +24.1
Fe Fe Fe V Fe Fe Fe S S S S S S S S Te Te V Fe Fe V V Fe Fe S S S S S S S S Te Te, ×1, 16.82, +19.5
Fe Fe Fe V Fe Fe V S S Te S S S S S Te S Fe V Fe V Fe Fe Fe S S S S S S S S Te Te, ×1, 16.71, +26.0
V Fe Fe V Fe Fe Fe S S S S S S S S Te Te Fe Fe Fe V Fe Fe V S S S S S S S S Te Te, ×1, 16.82, +21.2
V Fe Fe Fe Fe Fe Fe S S Te S S S S S Te Te Fe V Fe V V Fe Fe S S S S S S S S S Te, ×1, 16.70, +26.3
V V Fe V Fe Fe Fe S S S S S S S S Te Te Fe Fe Fe Fe V Fe Fe S S S S S S S S Te Te, ×1, 16.76, +25.1
Fe Fe Fe V Fe V Fe S S S S S S S S Te Te V Fe Fe V Fe Fe Fe S S S S S S S S Te Te, ×1, 17.01, +20.8
Fe Fe Fe V V Fe Fe S S S S S S S S Te Te Fe Fe Fe V V Fe Fe S S S S S S S S Te Te, ×1, 16.88, +22.2
Fe V Fe Fe Fe Fe Fe S S S S S S S S Te Te Fe V Fe V Fe Fe V S S S S S S S S Te Te, ×1, 16.93, +23.2
V Fe Fe Fe Fe Fe Fe S S Te S S S S S Te S Fe V Fe V Fe V Fe S S S S S S S S Te Te, ×1, 16.69, +26.0
Fe V Fe V Fe V Fe S S S S S S S S Te Te Fe Fe Fe V Fe Fe Fe S S S S S S S S Te Te, ×1, 16.93, +20.8
V V Fe V Fe Fe Fe S S S S S S S S S Te Fe Fe Fe V Fe Fe Fe S S S S S S Te S Te Te, ×1, 16.71, +24.2
V Fe Fe Fe Fe Fe Fe S S Te S S S S S S Te V V Fe V Fe Fe Fe S S S S S S S S Te Te, ×1, 16.71, +25.3
Fe Fe Fe V Fe V Fe S S Te S S S S S Te Te Fe V Fe V Fe Fe Fe S S S S S S S S S Te, ×1, 16.75, +26.2
Fe V V V Fe Fe Fe S S S S S S S S Te Te Fe Fe Fe V Fe Fe Fe S S S S S S S S Te Te, ×1, 17.02, +26.4
Fe Fe Fe V Fe Fe Fe S S S S S S S S Te Te Fe V Fe V V Fe Fe S S S S S S S S Te Te, ×1, 16.84, +18.6
Fe V Fe V Fe Fe Fe S S S S S S S S Te Te Fe V Fe Fe Fe Fe V S S S S S S S S Te Te, ×1, 16.81, +19.3
V Fe Fe V Fe Fe Fe S S Te S S S S S Te S Fe V Fe V Fe Fe Fe S S S S S S S S Te Te, ×1, 16.65, +21.6
V Fe Fe V Fe Fe Fe S S S S S S S S Te Te Fe V Fe Fe Fe Fe V S S S S S S S S Te Te, ×1, 16.77, +23.8
V V Fe V Fe Fe Fe S S Te S S S S S S Te Fe Fe Fe V Fe Fe Fe S S S S S S S S Te Te, ×1, 16.65, +22.4
Fe Fe Fe V Fe Fe Fe S S Te S S S S S Te S V V Fe V Fe Fe Fe S S S S S S S S Te Te, ×1, 16.68, +21.9
Fe V Fe Fe Fe Fe Fe S S Te S S S S S S Te V V Fe V Fe Fe Fe S S S S S S S S Te Te, ×1, 16.70, +20.8
Fe V Fe V Fe Fe Fe S S Te S S S S S Te S Fe V Fe V Fe Fe Fe S S S S S S S S Te Te, ×1, 16.73, +17.7
Fe Fe Fe V Fe Fe Fe S S S S S S S S Te Te Fe V Fe V Fe Fe V S S S S S S S S Te Te, ×1, 16.84, +16.0
Fe V Fe V Fe Fe Fe S S S S S S S S Te Te Fe V Fe Fe V Fe Fe S S S S S S S S Te Te, ×1, 16.86, +26.5
Fe V Fe V Fe Fe Fe S S S S S S S S S Te V Fe Fe V Fe Fe Fe S S S S S S Te S Te Te, ×1, 16.74, +24.4
Fe V Fe V Fe Fe Fe S S Te S S S S S S Te Fe Fe Fe V Fe V Fe S S S S S S S S Te Te, ×1, 16.80, +26.5
Fe V Fe V Fe Fe V S S S S S S S S Te Te Fe Fe Fe Fe Fe Fe V S S S S S S S S Te Te, ×1, 16.85, +25.9
Fe Fe Fe V Fe Fe V S S S S S S S S Te Te Fe Fe Fe V V Fe Fe S S S S S S S S Te Te, ×1, 16.81, +21.2
V Fe Fe Fe Fe Fe Fe S S Te S S S S S Te Te V Fe Fe V Fe V Fe S S S S S S S S S Te, ×1, 16.75, +25.6
V Fe Fe V Fe Fe Fe S S S S S S S S Te Te Fe V Fe V Fe Fe Fe S S S S S S S S Te Te, ×1, 16.77, +11.1
Fe V Fe V Fe Fe Fe S S S S S S S S Te Te Fe Fe V V Fe Fe Fe S S S S S S S S Te Te, ×1, 16.96, +25.0
Fe V Fe V V Fe Fe S S S S S S S S Te Te Fe V Fe Fe Fe Fe Fe S S S S S S S S Te Te, ×1, 16.87, +26.3
V V Fe Fe Fe Fe Fe S S Te S S S S S Te Te Fe Fe Fe V Fe V Fe S S S S S S S S S Te, ×1, 16.76, +26.0
Fe Fe Fe V Fe Fe V S S S S S S S S Te Te V Fe Fe V Fe Fe Fe S S S S S S S S Te Te, ×1, 16.89, +21.6
V Fe Fe Fe Fe Fe V S S S S S S S S Te Te Fe V Fe V Fe Fe Fe S S S S S S S S Te Te, ×1, 16.82, +27.0
V Fe Fe Fe Fe V Fe S S Te S S S S S Te S V Fe Fe V Fe Fe Fe S S S S S S S S Te Te, ×1, 16.78, +25.3
Fe V Fe V Fe Fe V S S S S S S S S Te Te Fe Fe Fe V Fe Fe Fe S S S S S S S S Te Te, ×1, 16.79, +15.7
V Fe Fe V Fe Fe Fe S S Te S S S S S Te Te Fe V Fe V Fe Fe Fe S S S S S S S S S Te, ×1, 16.68, +21.1
Fe V Fe V Fe Fe Fe S S S S S S S S Te Te V V Fe Fe Fe Fe Fe S S S S S S S S Te Te, ×1, 16.86, +17.9
Fe V Fe V Fe Fe Fe S S S S S S S S S Te Fe V Fe V Fe Fe Fe S S Te S S S S S Te Te, ×1, 16.84, +26.5
Fe Fe Fe V Fe Fe Fe S S S S S S S S Te Te Fe V Fe V Fe V Fe S S S S S S S S Te Te, ×1, 16.91, +19.8
V V Fe V Fe Fe Fe S S S S S S S S Te Te Fe V Fe Fe Fe Fe Fe S S S S S S S S Te Te, ×1, 16.78, +16.9
Fe V Fe Fe Fe Fe V S S S S S S S S Te Te Fe V Fe V Fe Fe Fe S S S S S S S S Te Te, ×1, 16.87, +23.6
Fe V Fe V Fe Fe Fe S S S S S S S S Te Te Fe V Fe V Fe Fe Fe S S Te S S S S S Te S, ×1, 16.82, +27.1
Fe Fe Fe V Fe Fe Fe S S Te S S S S S Te Te V V Fe V Fe Fe Fe S S S S S S S S S Te, ×1, 16.68, +20.4
V Fe Fe V Fe Fe Fe S S S S S S S S Te Te V V Fe Fe Fe Fe Fe S S S S S S S S Te Te, ×1, 16.85, +22.0
Fe Fe Fe V V Fe Fe S S S S S S S S Te Te Fe V Fe V Fe Fe Fe S S S S S S S S Te Te, ×1, 16.78, +16.2
Fe V Fe V Fe Fe Fe S S Te S S S S S Te Te Fe V Fe V Fe Fe Fe S S S S S S S S S Te, ×1, 16.71, +19.4
V Fe Fe V Fe Fe V S S S S S S S S Te Te Fe Fe Fe V Fe Fe Fe S S S S S S S S Te Te, ×1, 16.80, +19.9
Fe V Fe V Fe Fe Fe S S S S S S S S S Te V V Fe Fe Fe Fe Fe S S Te S S S S S Te Te, ×1, 16.61, +26.8
Fe V Fe Fe Fe Fe Fe S S S S S S S S Te Te Fe V V V Fe Fe Fe S S S S S S S S Te Te, ×1, 17.03, +27.1
Fe V Fe V Fe Fe Fe S S S S S S S S Te Te Fe V Fe V Fe Fe Fe S S S S S S S S Te Te, ×1, 16.79, +7.3
V V Fe Fe Fe Fe Fe S S S S S S S S Te Te V Fe Fe V Fe Fe Fe S S S S S S S S Te Te, ×1, 16.86, +25.1
Fe Fe Fe V Fe Fe Fe S S S S S S S S Te Te V V Fe V Fe Fe Fe S S S S S S S S Te Te, ×1, 16.77, +11.1
V Fe Fe V Fe Fe Fe S S S S S S S S Te Te Fe Fe V V Fe Fe Fe S S S S S S S S Te Te, ×1, 16.89, +27.1
V Fe Fe Fe Fe Fe Fe S S S S S S S S Te Te V V Fe V Fe Fe Fe S S S S S S S S Te Te, ×1, 16.84, +24.0
Fe V Fe V Fe Fe Fe S S S S S S S S Te Te V Fe Fe V Fe Fe Fe S S S S S S S S Te Te, ×1, 16.81, +12.3
V V Fe Fe Fe Fe Fe S S S S S S S S Te Te Fe V Fe V Fe Fe Fe S S S S S S S S Te Te, ×1, 16.76, +19.4
Fe V Fe V Fe Fe V S S S S S S S S Te Te Fe V Fe Fe Fe Fe Fe S S S S S S S S Te Te, ×1, 16.79, +20.7
V Fe Fe Fe Fe Fe Fe S S Te S S S S S Te S Fe V Fe V Fe Fe V S S S S S S S S Te Te, ×1, 16.71, +25.0
Fe Fe Fe Fe Fe V Fe S S Te S S S S S Te S V V Fe V Fe Fe Fe S S S S S S S S Te Te, ×1, 16.73, +26.2
V V Fe Fe Fe Fe Fe S S Te S S S S S Te Te Fe V Fe V Fe Fe Fe S S S S S S S S S Te, ×1, 16.63, +18.4
V Fe Fe V Fe Fe Fe S S S S S S Te S Te Te Fe V Fe V Fe Fe Fe S S S S S S S S S Te, ×1, 16.71, +22.9
Fe Fe Fe V V Fe Fe S S S S S S S S Te Te V Fe Fe V Fe Fe Fe S S S S S S S S Te Te, ×1, 16.82, +19.5
V V Fe V Fe Fe Fe S S S S S S S S Te Te V Fe Fe Fe Fe Fe Fe S S S S S S S S Te Te, ×1, 16.86, +20.8
V Fe Fe V Fe Fe Fe S S S S S S S S Te Te Fe Fe Fe V Fe V Fe S S S S S S S S Te Te, ×1, 16.91, +19.9
Fe V Fe V V Fe Fe S S S S S S S S Te Te Fe Fe Fe V Fe Fe Fe S S S S S S S S Te Te, ×1, 16.87, +18.9
Fe V Fe Fe Fe Fe Fe S S Te S S S S S Te S Fe V Fe V Fe Fe V S S S S S S S S Te Te, ×1, 16.80, +26.3
V Fe Fe V V Fe Fe S S S S S S S S Te Te Fe Fe Fe V Fe Fe Fe S S S S S S S S Te Te, ×1, 16.79, +19.4
Fe Fe Fe V Fe Fe V S S S S S S S S Te Te Fe V Fe V Fe Fe Fe S S S S S S S S Te Te, ×1, 16.78, +15.0
Fe Fe Fe V Fe Fe Fe S S S S S S Te S Te Te V V Fe V Fe Fe Fe S S S S S S S S S Te, ×1, 16.73, +23.5
Fe V Fe Fe Fe Fe Fe S S Te S S S S S Te Te V V Fe V Fe Fe Fe S S S S S S S S S Te, ×1, 16.68, +20.2
Fe V Fe V Fe Fe Fe S S S S S S S S Te Te Fe Fe Fe V Fe V Fe S S S S S S S S Te Te, ×1, 16.92, +20.2
Fe V Fe Fe Fe Fe Fe S S S S S S S S Te Te V V Fe V Fe Fe Fe S S S S S S S S Te Te, ×1, 16.90, +20.7
V V Fe V Fe Fe Fe S S S S S S S S Te Te Fe Fe Fe V Fe Fe Fe S S S S S S S S Te Te, ×1, 16.82, +12.6
Fe V Fe V Fe Fe Fe S S Te S S S S S Te S Fe Fe Fe V V Fe Fe S S S S S S S S Te Te, ×1, 16.73, +26.4
Fe Fe Fe V Fe Fe Fe S S S S S S S S Te Te Fe V V V Fe Fe Fe S S S S S S S S Te Te, ×1, 16.97, +25.4
V Fe Fe Fe Fe V Fe S S Te S S S S S Te S Fe V Fe V Fe Fe Fe S Te S S S S S S S Te, ×1, 16.56, +24.7
V Fe Fe Fe Fe Fe Fe S S Te S S S S S Te Te Fe V Fe V Fe V Fe S S S S S S S S S Te, ×1, 16.67, +22.9
V Fe Fe V Fe Fe Fe S S S S S S S S Te Te V Fe Fe V Fe Fe Fe S S S S S S S S Te Te, ×1, 16.93, +17.2

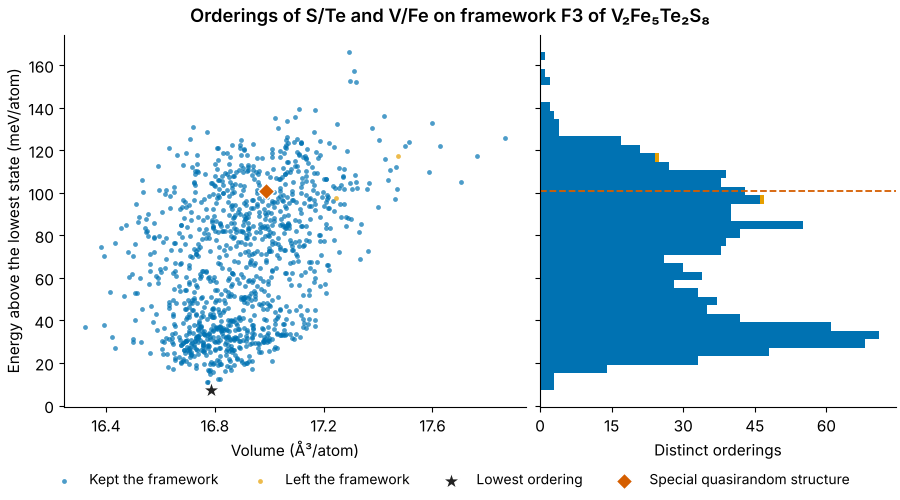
A sample of 1,094 orderings of S/Te and V/Fe in the 34-atom cell of framework F3, weighted towards low energies, lies from +7.3 to +166.4 meV/atom once relaxed. The special quasirandom structure lies at +101.1. In 2 the atoms left the framework.
